# Raman spectra of a single crystal: In4TeCl16, polymorph S8

The nominal charges in In4TeCl16 are In +3, Te +4 and Cl -1.

The modes are from r²SCAN+rVV10, and the response to a field from r²SCAN, in our DFT code.

A single crystal shows a mode's Raman tensor entry by entry. With the laser polarised along i and the analyser along j, a line's area goes as the square of the entry ij, summed over a degenerate mode's partners, times (ν₀ − ν)⁴ (n + 1)/ν, as in a powder. So turning the crystal sorts the lines by symmetry. The tensors are those calculated for the Raman spectrum, in the Cartesian axes of the relaxed cell, and are printed in its log.

The largest area is that of the mode at 271 cm⁻¹ (A) in the geometry xx, where the squared entry is 29.5279 Å⁴/amu. With that as 100, at 532 nm and 300 K, the areas are:

| cm⁻¹ | Symmetry | xx | yy | zz | yz | xz | xy |
| --- | --- | --- | --- | --- | --- | --- | --- |
| 16.7 | A | 0.3 | 0.7 | 0.4 | 0.0 | 0.4 | 0.0 |
| 17.8 | B | 0.0 | 0.0 | 0.0 | 4.3 | 0.0 | 1.3 |
| 18.6 | B | 0.0 | 0.0 | 0.0 | 0.1 | 0.0 | 0.9 |
| 18.8 | A | 0.3 | 5.1 | 2.3 | 0.0 | 0.4 | 0.0 |
| 31.8 | A | 1.5 | 0.1 | 0.0 | 0.0 | 0.0 | 0.0 |
| 33.4 | B | 0.0 | 0.0 | 0.0 | 1.3 | 0.0 | 8.2 |
| 36.5 | B | 0.0 | 0.0 | 0.0 | 12.9 | 0.0 | 22.9 |
| 37.1 | B | 0.0 | 0.0 | 0.0 | 1.2 | 0.0 | 0.9 |
| 37.7 | A | 1.1 | 2.8 | 0.9 | 0.0 | 0.1 | 0.0 |
| 42.9 | B | 0.0 | 0.0 | 0.0 | 8.1 | 0.0 | 22.0 |
| 44.3 | A | 0.0 | 0.3 | 0.8 | 0.0 | 1.2 | 0.0 |
| 47.2 | B | 0.0 | 0.0 | 0.0 | 0.0 | 0.0 | 0.4 |
| 49.0 | B | 0.0 | 0.0 | 0.0 | 0.6 | 0.0 | 8.4 |
| 51.4 | A | 0.0 | 0.9 | 0.0 | 0.0 | 1.6 | 0.0 |
| 52.9 | B | 0.0 | 0.0 | 0.0 | 0.0 | 0.0 | 0.2 |
| 54.0 | B | 0.0 | 0.0 | 0.0 | 0.2 | 0.0 | 0.3 |
| 59.8 | A | 4.6 | 14.6 | 0.0 | 0.0 | 1.1 | 0.0 |
| 66.1 | A | 0.0 | 0.0 | 0.0 | 0.0 | 0.0 | 0.0 |
| 68.2 | B | 0.0 | 0.0 | 0.0 | 0.0 | 0.0 | 0.1 |
| 68.2 | A | 0.1 | 0.1 | 0.1 | 0.0 | 0.0 | 0.0 |
| 73.6 | B | 0.0 | 0.0 | 0.0 | 15.3 | 0.0 | 1.0 |
| 77.3 | A | 0.2 | 11.6 | 1.5 | 0.0 | 0.8 | 0.0 |
| 82.4 | A | 0.0 | 0.6 | 0.4 | 0.0 | 0.0 | 0.0 |
| 83.0 | B | 0.0 | 0.0 | 0.0 | 2.2 | 0.0 | 0.2 |
| 84.0 | B | 0.0 | 0.0 | 0.0 | 0.2 | 0.0 | 0.8 |
| 84.1 | A | 0.1 | 0.0 | 0.1 | 0.0 | 0.0 | 0.0 |
| 85.0 | B | 0.0 | 0.0 | 0.0 | 0.4 | 0.0 | 1.0 |
| 85.9 | A | 0.1 | 0.1 | 2.6 | 0.0 | 1.2 | 0.0 |
| 86.0 | B | 0.0 | 0.0 | 0.0 | 0.3 | 0.0 | 0.2 |
| 87.5 | A | 0.4 | 3.4 | 3.1 | 0.0 | 2.0 | 0.0 |
| 89.3 | B | 0.0 | 0.0 | 0.0 | 1.4 | 0.0 | 0.2 |
| 91.4 | A | 0.8 | 0.0 | 0.0 | 0.0 | 0.5 | 0.0 |
| 91.6 | B | 0.0 | 0.0 | 0.0 | 1.0 | 0.0 | 0.1 |
| 95.7 | A | 0.3 | 0.3 | 0.7 | 0.0 | 0.0 | 0.0 |
| 97.8 | B | 0.0 | 0.0 | 0.0 | 0.2 | 0.0 | 0.0 |
| 97.9 | A | 0.7 | 0.2 | 0.1 | 0.0 | 0.3 | 0.0 |
| 98.5 | B | 0.0 | 0.0 | 0.0 | 0.2 | 0.0 | 1.9 |
| 98.9 | B | 0.0 | 0.0 | 0.0 | 2.5 | 0.0 | 0.4 |
| 100.1 | A | 21.2 | 3.6 | 9.3 | 0.0 | 1.2 | 0.0 |
| 101.3 | A | 0.3 | 0.0 | 0.3 | 0.0 | 0.0 | 0.0 |
| 102.6 | B | 0.0 | 0.0 | 0.0 | 11.8 | 0.0 | 1.8 |
| 107.9 | A | 0.1 | 0.0 | 0.0 | 0.0 | 0.0 | 0.0 |
| 109.0 | A | 0.3 | 0.0 | 0.4 | 0.0 | 0.0 | 0.0 |
| 110.1 | B | 0.0 | 0.0 | 0.0 | 0.4 | 0.0 | 0.1 |
| 114.1 | B | 0.0 | 0.0 | 0.0 | 0.3 | 0.0 | 0.8 |
| 117.1 | B | 0.0 | 0.0 | 0.0 | 0.1 | 0.0 | 0.0 |
| 117.8 | A | 0.9 | 0.1 | 0.7 | 0.0 | 0.1 | 0.0 |
| 118.1 | A | 0.3 | 0.1 | 0.3 | 0.0 | 0.0 | 0.0 |
| 118.1 | B | 0.0 | 0.0 | 0.0 | 0.0 | 0.0 | 0.0 |
| 119.8 | A | 0.7 | 0.0 | 0.1 | 0.0 | 0.1 | 0.0 |
| 122.5 | B | 0.0 | 0.0 | 0.0 | 0.0 | 0.0 | 0.1 |
| 125.1 | A | 23.0 | 12.8 | 5.4 | 0.0 | 0.4 | 0.0 |
| 126.2 | B | 0.0 | 0.0 | 0.0 | 0.1 | 0.0 | 0.0 |
| 131.3 | A | 0.2 | 0.8 | 2.0 | 0.0 | 0.0 | 0.0 |
| 131.3 | B | 0.0 | 0.0 | 0.0 | 0.5 | 0.0 | 0.0 |
| 131.5 | A | 0.0 | 0.1 | 0.0 | 0.0 | 0.0 | 0.0 |
| 131.5 | B | 0.0 | 0.0 | 0.0 | 1.3 | 0.0 | 0.0 |
| 133.7 | B | 0.0 | 0.0 | 0.0 | 2.7 | 0.0 | 0.0 |
| 135.5 | B | 0.0 | 0.0 | 0.0 | 0.0 | 0.0 | 0.0 |
| 136.4 | A | 0.6 | 0.1 | 0.2 | 0.0 | 0.0 | 0.0 |
| 137.9 | B | 0.0 | 0.0 | 0.0 | 1.0 | 0.0 | 0.0 |
| 138.1 | A | 0.0 | 0.1 | 0.1 | 0.0 | 0.0 | 0.0 |
| 142.3 | A | 7.4 | 0.3 | 36.5 | 0.0 | 9.2 | 0.0 |
| 144.5 | A | 0.1 | 0.0 | 18.1 | 0.0 | 3.4 | 0.0 |
| 146.5 | B | 0.0 | 0.0 | 0.0 | 0.1 | 0.0 | 0.0 |
| 146.8 | A | 51.3 | 2.4 | 12.0 | 0.0 | 0.2 | 0.0 |
| 177.7 | B | 0.0 | 0.0 | 0.0 | 0.0 | 0.0 | 0.0 |
| 178.6 | B | 0.0 | 0.0 | 0.0 | 0.1 | 0.0 | 0.0 |
| 178.7 | A | 0.1 | 0.0 | 0.1 | 0.0 | 0.0 | 0.0 |
| 179.1 | A | 0.0 | 0.0 | 0.0 | 0.0 | 0.0 | 0.0 |
| 181.3 | A | 0.1 | 0.0 | 0.0 | 0.0 | 0.0 | 0.0 |
| 184.3 | B | 0.0 | 0.0 | 0.0 | 0.0 | 0.0 | 0.0 |
| 185.6 | A | 0.0 | 0.0 | 0.1 | 0.0 | 0.1 | 0.0 |
| 189.4 | A | 0.1 | 0.1 | 0.0 | 0.0 | 0.0 | 0.0 |
| 190.6 | B | 0.0 | 0.0 | 0.0 | 0.0 | 0.0 | 0.1 |
| 211.2 | B | 0.0 | 0.0 | 0.0 | 0.0 | 0.0 | 0.1 |
| 212.0 | A | 0.0 | 0.0 | 0.0 | 0.0 | 0.0 | 0.0 |
| 214.6 | B | 0.0 | 0.0 | 0.0 | 0.0 | 0.0 | 0.0 |
| 216.3 | A | 0.0 | 0.0 | 0.0 | 0.0 | 0.0 | 0.0 |
| 222.7 | B | 0.0 | 0.0 | 0.0 | 0.0 | 0.0 | 1.5 |
| 222.8 | A | 0.0 | 0.2 | 0.1 | 0.0 | 0.0 | 0.0 |
| 227.4 | B | 0.0 | 0.0 | 0.0 | 0.0 | 0.0 | 3.0 |
| 229.4 | B | 0.0 | 0.0 | 0.0 | 0.1 | 0.0 | 5.2 |
| 230.2 | A | 0.0 | 0.1 | 0.0 | 0.0 | 0.0 | 0.0 |
| 234.1 | A | 0.0 | 0.0 | 0.0 | 0.0 | 0.0 | 0.0 |
| 234.2 | B | 0.0 | 0.0 | 0.0 | 0.0 | 0.0 | 0.1 |
| 234.6 | A | 0.0 | 0.0 | 0.0 | 0.0 | 0.0 | 0.0 |
| 235.9 | B | 0.0 | 0.0 | 0.0 | 0.0 | 0.0 | 0.1 |
| 237.2 | A | 0.1 | 0.0 | 0.5 | 0.0 | 0.0 | 0.0 |
| 237.9 | B | 0.0 | 0.0 | 0.0 | 0.0 | 0.0 | 0.5 |
| 244.0 | B | 0.0 | 0.0 | 0.0 | 0.1 | 0.0 | 0.3 |
| 250.0 | A | 24.2 | 0.3 | 32.8 | 0.0 | 9.8 | 0.0 |
| 252.4 | A | 5.6 | 0.0 | 4.7 | 0.0 | 2.4 | 0.0 |
| 253.0 | A | 2.9 | 0.1 | 3.2 | 0.0 | 0.7 | 0.0 |
| 253.2 | B | 0.0 | 0.0 | 0.0 | 0.0 | 0.0 | 0.1 |
| 254.6 | A | 0.1 | 0.0 | 0.5 | 0.0 | 0.3 | 0.0 |
| 256.5 | A | 0.2 | 0.1 | 0.2 | 0.0 | 0.2 | 0.0 |
| 256.7 | B | 0.0 | 0.0 | 0.0 | 0.0 | 0.0 | 0.2 |
| 261.9 | B | 0.0 | 0.0 | 0.0 | 0.0 | 0.0 | 0.4 |
| 262.6 | A | 0.5 | 0.0 | 0.6 | 0.0 | 0.3 | 0.0 |
| 267.1 | B | 0.0 | 0.0 | 0.0 | 0.0 | 0.0 | 0.8 |
| 268.5 | B | 0.0 | 0.0 | 0.0 | 0.0 | 0.0 | 0.0 |
| 271.0 | A | 100.0 | 51.0 | 49.3 | 0.0 | 0.1 | 0.0 |
| 273.2 | A | 0.5 | 0.3 | 0.3 | 0.0 | 0.0 | 0.0 |
| 273.6 | A | 6.6 | 1.1 | 4.0 | 0.0 | 0.3 | 0.0 |
| 273.7 | B | 0.0 | 0.0 | 0.0 | 0.0 | 0.0 | 0.0 |
| 274.0 | B | 0.0 | 0.0 | 0.0 | 0.0 | 0.0 | 0.1 |
| 274.1 | A | 1.1 | 0.1 | 0.6 | 0.0 | 0.1 | 0.0 |
| 276.5 | B | 0.0 | 0.0 | 0.0 | 0.0 | 0.0 | 0.8 |
| 282.8 | A | 4.1 | 0.1 | 1.5 | 0.0 | 0.4 | 0.0 |
| 282.9 | B | 0.0 | 0.0 | 0.0 | 0.0 | 0.0 | 0.1 |
| 286.7 | B | 0.0 | 0.0 | 0.0 | 0.1 | 0.0 | 0.6 |
| 286.9 | A | 0.0 | 0.1 | 0.0 | 0.0 | 1.0 | 0.0 |
| 288.3 | B | 0.0 | 0.0 | 0.0 | 0.0 | 0.0 | 1.4 |
| 288.5 | B | 0.0 | 0.0 | 0.0 | 0.1 | 0.0 | 0.3 |
| 288.6 | A | 0.5 | 0.7 | 0.0 | 0.0 | 0.5 | 0.0 |
| 290.7 | B | 0.0 | 0.0 | 0.0 | 0.0 | 0.0 | 0.0 |
| 290.8 | A | 0.5 | 0.1 | 0.2 | 0.0 | 0.4 | 0.0 |
| 303.2 | A | 0.0 | 0.0 | 0.0 | 0.0 | 0.0 | 0.0 |
| 337.7 | B | 0.0 | 0.0 | 0.0 | 13.6 | 0.0 | 20.0 |
| 352.0 | A | 1.3 | 0.3 | 0.3 | 0.0 | 0.1 | 0.0 |
| 352.1 | B | 0.0 | 0.0 | 0.0 | 0.0 | 0.0 | 0.0 |
| 355.3 | A | 45.7 | 30.2 | 38.8 | 0.0 | 11.8 | 0.0 |

The polar modes' values are for transverse waves, and a geometry that makes a longitudinal or an oblique wave would shift them.

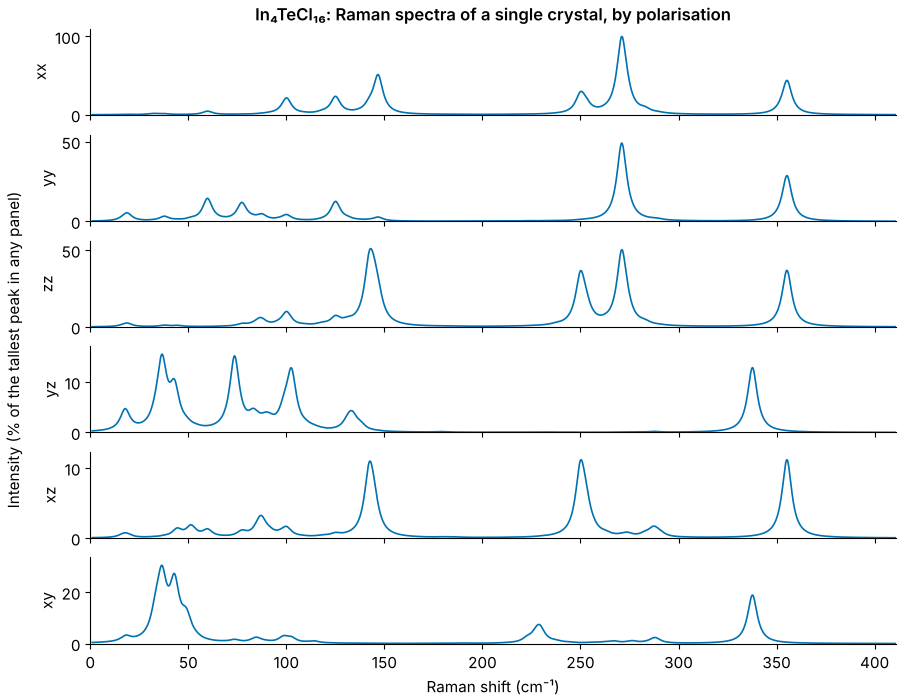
The Raman spectra of a single crystal of polymorph S8 of In4TeCl16 at 532 nm and 300 K, with resonance left out. Each panel's two letters are the Cartesian axes along which the incoming and the scattered light are polarised, and each has its own scale. Lines are drawn 6 cm⁻¹ wide.
